# The statistical mechanics of CaAlSClO

The nominal charges in CaAlSClO are Ca +2, Al +3, S -2, Cl -1 and O -2. This works out the orderings within each of its polymorphs, which polymorph is lowest at each temperature, and whether it would split into other compounds. These energies come from a learned interatomic potential, not from DFT, and are for static structures at zero pressure. Heights are in meV per atom above the lowest state that the search found. A structure is given by its space group, its conventional cell in Å and degrees, and one atom of each site, with its Wyckoff position and fractional coordinates. Wave vectors and meshes refer to the primitive cell that was calculated, which isn't always the one printed. An atom's neighbours are those within 1.2 times the distance of its nearest, with each distance scaled by the two atoms' covalent radii, and any within the sum of those radii.

## Exchanges

The energy in eV to exchange two atoms and relax, from the cheapest to the dearest exchange tried:
In S1, in a cell of 40 atoms: O with S, 0.91 to 1.96; O with Cl, 3.46 to 4.23; Al with Ca, 2.36 to 4.39; S with Cl, 1.13 to 3.02.
In S2, in a cell of 60 atoms: O with S, 1.56 to 2.65; O with Cl, 4.11 to 4.89; Al with Ca, 1.65 to 3.48; S with Cl, 1.02 to 1.74.
In S3, in a cell of 60 atoms: O with S, 1.43 to 2.48; O with Cl, 3.78 to 5.28; Al with Ca, 1.38 to 3.30; S with Cl, 0.63 to 1.77.
In S4, in a cell of 60 atoms: O with S, 1.23 to 2.69; O with Cl, 4.29 to 5.39; Al with Ca, 1.26 to 2.94; S with Cl, 1.09 to 1.90.
In S5, in a cell of 60 atoms: O with S, 1.03 to 2.37; O with Cl, 3.56 to 5.20; Al with Ca, 1.25 to 3.73; S with Cl, 1.32 to 1.87.
In S6, in a cell of 60 atoms: O with S, 1.12 to 2.38; O with Cl, 3.50 to 5.11; Al with Ca, 1.35 to 3.42; S with Cl, 0.86 to 1.58.
In S7, in a cell of 60 atoms: O with S, 1.04 to 2.38; O with Cl, 3.73 to 5.57; Al with Ca, 2.34 to 3.08; S with Cl, 1.09 to 1.82.
In S8, in a cell of 60 atoms: O with S, 1.46 to 2.40; O with Cl, 4.05 to 5.11; Al with Ca, 1.90 to 3.01; S with Cl, 0.99 to 1.91.
In S9, in a cell of 60 atoms: O with S, 1.62 to 2.15; O with Cl, 4.35 to 5.25; Al with Ca, 1.85 to 3.86; S with Cl, 1.05 to 2.20.
In S10, in a cell of 60 atoms: O with S, 1.55 to 2.47; O with Cl, 4.14 to 5.50; Al with Ca, 1.38 to 3.22; S with Cl, 0.93 to 1.91.
In S11, in a cell of 60 atoms: O with S, 1.37 to 2.43; O with Cl, 3.73 to 5.23; Al with Ca, 1.86 to 3.34; S with Cl, 0.96 to 1.89.
In S12, in a cell of 60 atoms: O with S, 1.33 to 2.62; O with Cl, 4.65 to 5.53; Al with Ca, 1.29 to 3.20; S with Cl, 0.83 to 2.45.

## Competing phases

169 phases of these elements were relaxed in the same potential. They are known or predicted structures, some with an element swapped. The lowest mixture of them with the composition CaAlSClO, by shares of the atoms, with formation energies in eV per atom:
0.3333 of Al2O3 (R-3c), -3.4589
0.1333 of CaS (Fm-3m), -2.4721
0.2333 of CaAl2S4 (Fddd), -1.6927
0.3000 of CaCl2 (Pbca), -2.6668
The mixture's formation energy is -2.6776 and that of the lowest state of CaAlSClO is -2.5924 eV per atom, so the crystal lies 85.2 meV/atom above the mixture at 0 K, without zero-point energy. At 0 K in this potential, CaAlSClO is unstable against decomposition into Al2O3, CaS, CaAl2S4 and CaCl2. A competing phase that the list lacks would raise that height.

Other phases, with the space group that each started in, its formation energy in eV per atom and its height in meV per atom above that mixture's plane, which isn't unique, as the mixture has fewer phases than elements:
S (Fddd) 0.000, 0
CaCl2 (Pbcn) -2.667, 0
CaCl2 (Pnnm) -2.665, +2
CaCl2 (P42/mnm) -2.665, +2
S (P2/c) 0.002, +2
S (P21) 0.003, +3
S (P212121) 0.007, +7
CaAl2S4 (Cccm) -1.677, +15
Ca2SCl2 (P-3m1) -2.572, +17
Al2O3 (C2/m) -3.433, +26
CaAl2S4 (Pnma) -1.665, +28
Al2O3 (Pna21) -3.430, +29
CaS2 (I4/mcm) -1.616, +32
Ca7SCl12 (R-3) -2.611, +36
CaAl12O19 (P63mc) -3.452, +54
CaAl12O19 (P63/mmc) -3.451, +54
Al2S3 (I41/amd) -1.322, +59
Al2S3 (P61) -1.309, +72
Al2S3 (Cc) -1.309, +72
Al2S3 (R-3c) -1.293, +88
CaAl4S7 (Pmn21) -1.469, +94
AlClO (Pmmn) -2.687, +128
Al11S16 (P-4m2) -1.268, +138
CaAl4O7 (C2/c) -3.442, +141
Ca6Cl13 (C2/c) -2.465, +142
AlClO (Pca21) -2.669, +146
Al5S8 (F-43m) -1.181, +147
Ca4Cl6O (P63mc) -2.797, +149
Al7S10 (R32) -1.269, +152
AlSCl (Pnnm) -1.492, +168
AlSCl (C2/m) -1.487, +173
CaAl2Cl8 (P2/c) -1.993, +196
CaAl2Cl8 (I41/acd) -1.989, +200
CaAl2Cl8 (C2/c) -1.981, +208
CaAl2O4 (P21/m) -3.446, +226
Ca4Al6SO12 (I-43m) -3.341, +226
CaAl2O4 (P21/c) -3.433, +239
CaAl2O4 (P21/c) -3.431, +241
CaAl2O4 (P63) -3.422, +250
S8O (Pca21) -0.120, +265
Ca6Al7ClO16 (I-42d) -3.415, +277
AlCl3 (C2/m) -1.722, +287
Al5O8 (P63mc) -3.167, +292
Ca4Al6O13 (I-43m) -3.385, +333
Ca4Al6SO16 (Pcc2) -3.214, +338
AlCl3 (P-1) -1.671, +339
Ca5Al6O14 (Cmc21) -3.417, +340
Ca11Al14O32 (C2) -3.405, +342
AlCl3 (P21/c) -1.668, +342
Ca4Al6SO16 (I-4) -3.207, +345
Ca12Al14O33 (P1) -3.396, +366
Ca12Al14O33 (I-4) -3.396, +366
Ca4Al6SO16 (I-43m) -3.184, +368
Ca2Al2O5 (Ima2) -3.407, +383
Ca4Al6SO16 (I-43m) -3.169, +383
Ca6Al7O16 (I-43d) -3.381, +386
Ca2Cl2O (Ibam) -2.867, +414
Ca6S5 (C2/m) -2.198, +499
Ca3Al2O6 (I4/mmm) -3.336, +530
AlCl4 (C2/m) -1.358, +555
Ca3Cl2O2 (C2/m) -2.929, +616
SCl (Fdd2) -0.139, +625
SCl (P21/c) -0.136, +628
AlSCl3O2 (P-1) -1.508, +630
SCl (Aea2) -0.129, +635
CaCl4 (C2/m) -1.575, +636
AlS (P63/mmc) -1.079, +648
AlS (R-3m) -1.072, +654
CaSO4 (Cmcm) -2.476, +657
CaSO4 (P21/c) -2.465, +668
CaSO3 (P21/c) -2.392, +674
CaSO4 (P6222) -2.458, +674
CaSO4 (P6422) -2.458, +674
AlSCl7 (Pc) -0.881, +692
AlSCl7 (P1) -0.877, +695
Ca4S3 (R-3m) -2.067, +758
CaClO (C2/m) -2.423, +889
SCl2 (P212121) -0.108, +910
CaS2O7 (P-1) -1.987, +932
Ca2Cl3O2 (C2/m) -2.122, +935
CaO (Fm-3m) -3.267, +937
CaO (Cmcm) -3.207, +996
CaS3O10 (P21/c) -1.779, +1048
SCl2O (P21/c) -0.567, +1063
SCl4 (C2/c) -0.106, +1116
SO2 (Aea2) -1.134, +1175
SO2 (P212121) -1.128, +1181
SCl3O (Cmc21) -0.417, +1193
SCl2O2 (Fdd2) -0.771, +1225
S4O9 (R-3) -1.109, +1289
S2Cl13 (P-1) 0.013, +1337
S2O5 (P21) -1.122, +1351
S2O5 (P21/c) -1.122, +1352
CaCl2O2 (C2/m) -1.573, +1412
SO3 (P21/c) -1.173, +1425
SO3 (P-421c) -1.170, +1428
SO3 (Pna21) -1.167, +1431
S2ClO6 (C2/c) -1.003, +1476
Cl2 (Cmce) 0.000, +1528
Cl2 (P42/ncm) 0.080, +1608
CaO2 (C2/c) -2.219, +1738
CaO2 (C2/c) -2.214, +1743
CaO2 (Cmcm) -2.151, +1806
CaO2 (I4/mmm) -2.136, +1821
SO5 (P21/c) -0.734, +2152
Cl2O (C2/m) 0.021, +2194
CaCl2O6 (Fdd2) -0.790, +2407
CaCl2O6 (P21/c) -0.789, +2409
CaCl2O6 (C2/c) -0.771, +2426
CaCl2O8 (Pbca) -0.662, +2584
CaCl2O8 (P21/c) -0.632, +2614
CaCl2O8 (Fddd) -0.608, +2638
Ca3AlO (Pm-3m) -1.381, +2969
Al (Fm-3m) 0.000, +3452
O2 (C2/m) 0.000, +3463
O2 (C2/m) 0.000, +3464
Al (P63/mmc) 0.014, +3466
O2 (P41212) 0.003, +3466
Al (P63/mmc) 0.035, +3487
CaAl12 (I4/mmm) -0.037, +3530
CaAl11 (I41/amd) -0.029, +3547
CaAl4 (I4/mmm) -0.198, +3553
Al (Im-3m) 0.105, +3557
Ca3Al11 (Immm) -0.204, +3568
CaAl5 (P6/mmm) -0.110, +3591
Ca2Al7 (R-3m) -0.190, +3594
CaAl3 (P63/mmc) -0.228, +3597
Ca3Al8 (Immm) -0.231, +3628
CaAl2 (Fd-3m) -0.319, +3631
Ca2Al5 (C2/m) -0.242, +3636
CaAl2 (P63/mmc) -0.309, +3641
CaAl2 (Imma) -0.306, +3643
Ca7Al13 (P-3m1) -0.307, +3667
Ca6Al2O (C2/m) -0.775, +3674
Ca5Al9 (R-3m) -0.301, +3684
Ca3Al5 (Cmcm) -0.295, +3716
Ca3Al5 (P63/mmc) -0.277, +3734
Ca7Al10 (R-3m) -0.271, +3795
Ca2Al3 (Fdd2) -0.249, +3800
Ca4Al5 (P63/mmc) -0.262, +3854
Ca13Al14 (C2/m) -0.263, +3907
CaAl (Pmmn) -0.247, +3951
CaAl (Cmcm) -0.241, +3958
CaAl (I4/mmm) -0.229, +3969
Ca5Al4 (C2/m) -0.184, +4097
Ca3Al2 (P42/mnm) -0.203, +4144
Ca11Al7 (Fm-3m) -0.199, +4165
Ca5Al3 (I4/mcm) -0.179, +4205
Ca2Al (Pnma) -0.152, +4294
Ca28Al11 (Imm2) -0.146, +4377
Ca5Al2 (Ibam) -0.137, +4381
Ca8Al3 (P-1) -0.155, +4382
Ca3Al (Pnma) -0.115, +4456
Ca3Al (P63/mmc) -0.064, +4507
Ca5Al (Pnma) -0.060, +4635
Ca (Fm-3m) 0.000, +4944
Ca (P63/mmc) 0.002, +4947
Ca (Im-3m) 0.017, +4961

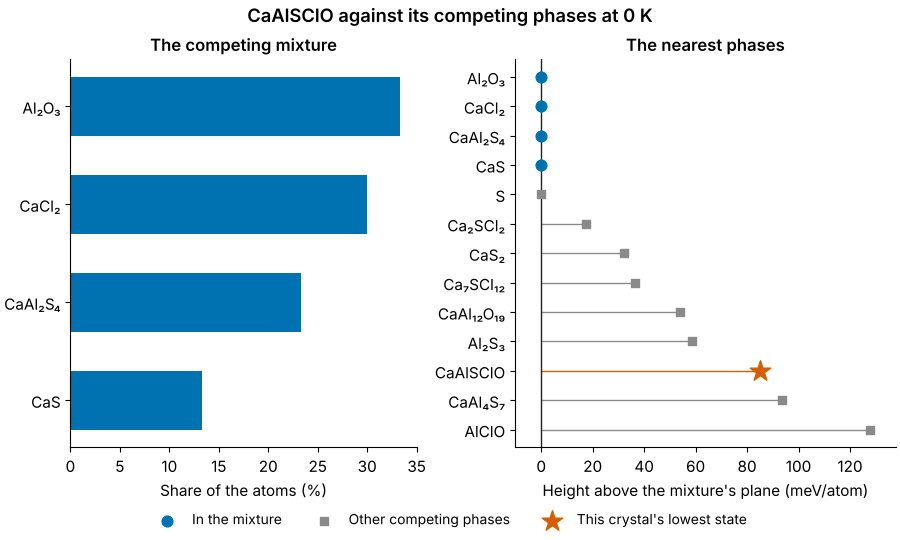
At 0 K the lowest state of CaAlSClO lies 85.2 meV/atom above the lowest mixture of the competing phases that were tried, which by shares of the atoms is 33% Al2O3, 30% CaCl2, 23% CaAl2S4 and 13% CaS. On the right, the lowest form of each nearby phase is set against a plane through the mixture's energies. With fewer phases than elements that plane isn't unique, so the other phases' heights depend on its choice.

## The polymorphs against temperature

A polymorph is one ordered structure, or one framework with all its orderings, and states of nearly the same structure count as one. Its free energy is its static energy, with the free energy of its own orderings if it has any, plus harmonic vibrations, which for a framework are interpolated between those of up to three orderings. The symmetry copies of a framework's lowest ordering don't count as entropy in it. Polymorphs don't mix: at each temperature the crystal takes the one of lowest free energy. The harmonic estimate flatters floppy frameworks, above all when hot, and knows nothing of melting. Orderings are worked out for only a few frameworks at most, so any other polymorph has no entropy of mixing, and its free energy is an upper bound.

The polymorphs in order of free energy at 300 K, with the space group (at a tolerance of its own, so it can differ from the other tables') and the volume in Å³/atom of the lowest state, and the energy in meV per atom above the products: static, and then the free energy at 100, 300, 600 and 900 K:
S1, C2, 22.56: +85.2; +82.6, +79.0, +72.9, +66.8
S2, P1, 21.02: +85.2; +83.7, +81.9, +78.9, +75.9
S3, P1, 20.92: +87.7; +86.0, +84.0, +80.7, +77.5
S5, P1, 20.80: +88.0; +86.5, +84.7, +81.7, +78.7
S4, P1, 21.17: +87.7; +86.5, +85.2, +83.0, +80.8
S6, P1, 20.92: +89.2; +87.6, +85.4, +81.8, +78.2
S7, P1, 21.28: +89.3; +87.8, +86.1, +83.3, +80.4
S15, P1, 21.17: +90.0; +88.5, +86.6, +83.4, +80.3
S8, P1, 20.93: +89.3; +88.0, +86.6, +84.2, +81.9
S14, P1, 20.95: +90.0; +88.6, +86.8, +83.8, +80.8
S13, P1, 21.04: +90.0; +88.6, +86.9, +84.1, +81.3
S16, P1, 20.81: +90.1; +88.7, +87.0, +84.1, +81.2
S18, P1, 21.07: +90.6; +89.1, +87.1, +84.0, +80.8
S9, P1, 21.04: +89.4; +88.3, +87.2, +85.2, +83.3
S25, P1, 21.00: +91.3; +89.6, +87.4, +83.8, +80.1
S27, P1, 20.72: +91.5; +89.8, +87.7, +84.2, +80.7
S28, P1, 20.71: +91.8; +90.0, +87.7, +84.0, +80.2
S31, P1, 21.01: +91.8; +90.1, +87.9, +84.2, +80.5
S246, P1, 22.30: +98.4; +95.7, +92.2, +86.3, +80.4
S241, P21/c, 21.25: +98.1; +95.4, +92.8, +88.2, +83.4
S302, P21/c, 19.94: +99.9; +98.0, +97.5, +95.8, +94.1

Would CaAlSClO split into other compounds? At each temperature in K, its lowest polymorph, that polymorph's free energy in meV per atom above the products', so that it splits where this is positive, and the reaction:
0 (static): S1, +85.2; 6 CaAlSClO → 2 Al2O3 + 2 CaS + CaAl2S4 + 3 CaCl2
100: S1, +82.6; 6 CaAlSClO → CaAl2S4 + 2 Al2O3 + 2 CaS + 3 CaCl2
200: S1, +80.9; 6 CaAlSClO → CaAl2S4 + 2 Al2O3 + 2 CaS + 3 CaCl2
300: S1, +79.0; 6 CaAlSClO → CaAl2S4 + 2 Al2O3 + 2 CaS + 3 CaCl2
450: S1, +75.9; 6 CaAlSClO → CaAl2S4 + 2 Al2O3 + 2 CaS + 3 CaCl2
600: S1, +72.9; 6 CaAlSClO → CaAl2S4 + 2 Al2O3 + 2 CaS + 3 CaCl2
750: S1, +69.8; 6 CaAlSClO → CaAl2S4 + 2 Al2O3 + 2 CaS + 3 CaCl2
900: S1, +66.8; 6 CaAlSClO → CaAl2S4 + 2 Al2O3 + 2 CaS + 3 CaCl2

In this potential, at 100, 200, 300, 450, 600, 750 and 900 K CaAlSClO is unstable, and would split into Al2O3, CaAl2S4, CaCl2 and CaS. The products are the lowest mixture of the competing phases at each temperature, as ordered harmonic solids or ideal gases at 1 bar. There are no liquids, so a temperature at which a gas appears is rough. They form no solid solutions, which flatters a hot crystal. Nothing here says how fast it would split. Among the products at 0 K, CaCl2 came from a known structure with an element swapped.

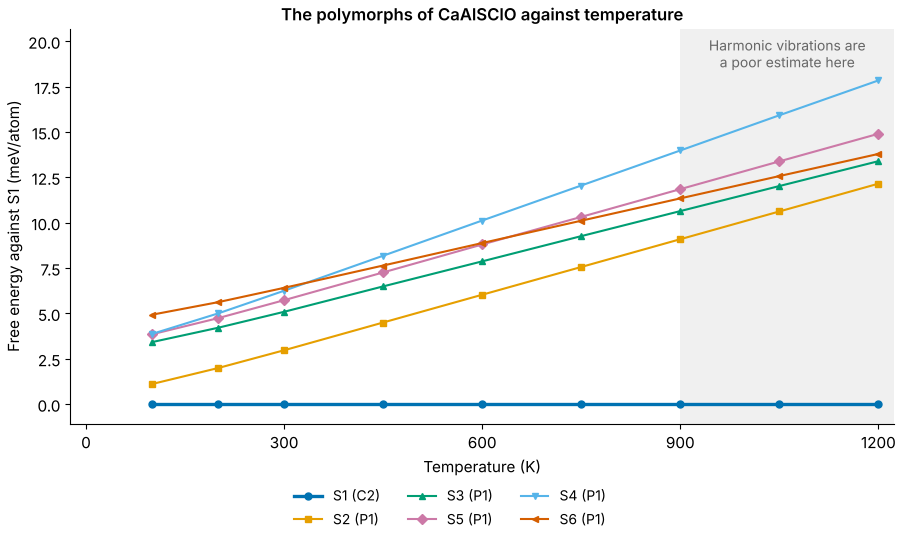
The free energies of the 6 polymorphs that come nearest to the lowest at some temperature up to 900 K, each with harmonic vibrations and any orderings of its own. The lowest is S1 from 100 to 900 K. The next is S2 at 300 K, 3.0 meV/atom higher, and S2 at 900 K, 9.1 meV/atom higher.

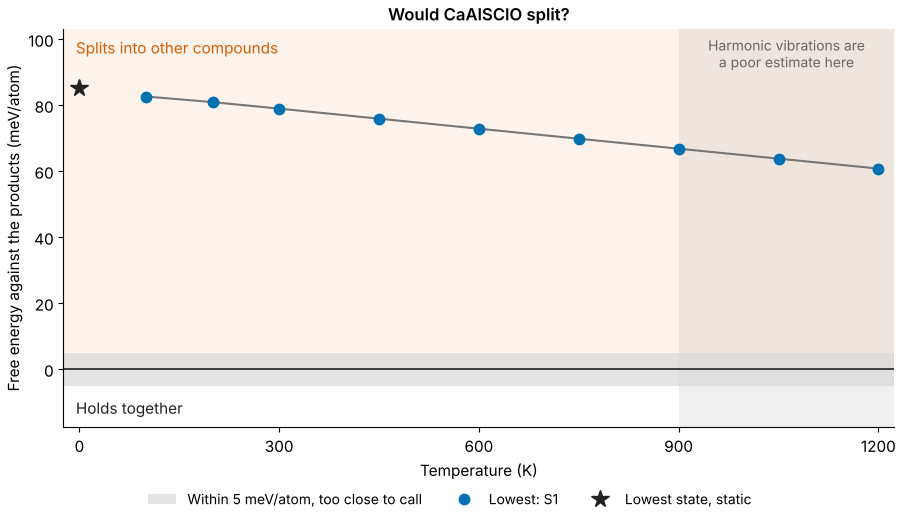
The free energy of the lowest polymorph against the lowest products at each temperature, in the learned potential with harmonic vibrations on both sides. It lies at +79.0 meV/atom at 300 K and +66.8 at 900 K. The products are Al2O3, CaAl2S4, CaCl2 and CaS at 300 K, and the same at 900 K. They form no solid solutions, and nothing is allowed to melt.
